# Adsorption of small molecules: Zn5Fe5Co5Br24O3, polymorph F1

The nominal charges in Zn5Fe5Co5Br24O3 are Zn +2, Fe +2, Co +2, Br -1 and O -2.

## Set-up

The slabs are cut from F1-431, the ordering of polymorph F1 that stands for the most weight at 300 K, 66%. Its indices are those of the surface energies.

The adsorption energy is E = E_both − E_slab − E_molecule, which is negative where the molecule binds. It bears on how the crystal takes to air, and on its use as a sensor or a catalyst.

The face is (001), on its best cut. It is the upper side of the (001) slab, whose other side differs and isn't searched. It is in a slab of 168 atoms whose surface cell is 12.88 by 12.90 Å at 60.1°, with one molecule in it. The sites are searched in PET-MAD, an open machine-learned potential trained on r²SCAN, with the D3 dispersion correction added. In each try the molecule is turned at random, lowered at a random place until it touches, and relaxed together with 0 of the slab's atoms. Those over 4 Å under the top are held. So are the magnetic atoms and their nearest neighbours, out to 1.15 times each one's shortest distance, where PET-OMat had relaxed them, since PET-MAD has no spin. Any binding to them is therefore unsure, in either direction. Water is also started split, as OH and H. A molecule counts as split if its own bonds have changed. After each try the molecule is taken away and the face relaxed again. If that lies over 0.05 eV under the clean face, the molecule has also set off a change of the face, and E_slab is the changed face's energy. A try doesn't count if it gains over 6 eV, if it only swaps an H with the slab, or if the molecule or a piece of it ends over 4.5 Å from the slab.

## The search

PET-MAD returned −698.0735 eV for the clean slab, and the following for the molecules alone.

| Molecule | Energy (eV) | Bonds (Å) |
| --- | --- | --- |
| H₂O | −15.3019 | O–H 0.96, O–H 0.96 |
| CO₂ | −24.7570 | C–O 1.16, C–O 1.16 |
| CO | −16.0395 | O–C 1.13 |
| NH₃ | −20.7768 | N–H 1.01, N–H 1.01, N–H 1.01 |

### H₂O

The contacts are the shortest distance from each of the molecule's elements to the slab, and name the molecule's atom first. The height is its mean above the face's outermost atom.

| Started | Ended | Energy (eV) | E_slab (eV) | Adsorption energy (eV) | Its bonds (Å) | Closest contacts (Å) | Height (Å) | Face's largest move (Å) | Counts |
| --- | --- | --- | --- | --- | --- | --- | --- | --- | --- |
| split | whole | −713.5145 | −698.0735 | −0.139 | O–H 0.96, O–H 0.96 | H–Br 2.68, O–Br 3.47 | 2.71 | 0.00 | yes |
| whole | whole | −713.5119 | −698.0735 | −0.136 | O–H 0.96, O–H 0.96 | H–Br 2.71, O–Br 3.61 | 2.75 | 0.00 | yes |
| split | whole | −713.5108 | −698.0735 | −0.135 | O–H 0.96, O–H 0.96 | H–Br 2.80, O–Br 3.50 | 2.72 | 0.00 | yes |
| whole | whole | −713.5102 | −698.0735 | −0.135 | O–H 0.96, O–H 0.96 | H–Br 2.67, O–Br 3.44 | 2.68 | 0.00 | yes |
| whole | whole | −713.4982 | −698.0735 | −0.123 | O–H 0.96, O–H 0.96 | H–Br 2.98, O–Br 3.35 | 2.70 | 0.00 | yes |
| whole | whole | −713.4979 | −698.0735 | −0.122 | O–H 0.96, O–H 0.96 | H–Br 2.71, O–Br 3.48 | 2.61 | 0.00 | yes |
| split | whole | −713.4939 | −698.0735 | −0.118 | O–H 0.96, O–H 0.96 | H–Br 2.92, O–Br 3.43 | 2.68 | 0.00 | yes |
| whole | whole | −713.4928 | −698.0735 | −0.117 | O–H 0.96, O–H 0.96 | H–Br 2.86, O–Br 3.54 | 2.56 | 0.00 | yes |
| split | whole | −713.4915 | −698.0735 | −0.116 | O–H 0.96, O–H 0.96 | H–Br 2.87, O–Br 3.42 | 2.68 | 0.00 | yes |
| whole | whole | −713.4888 | −698.0735 | −0.113 | O–H 0.96, O–H 0.96 | H–Br 2.86, O–Br 3.47 | 2.66 | 0.00 | yes |
| split | whole | −713.4840 | −698.0735 | −0.109 | O–H 0.96, O–H 0.96 | H–Br 2.66, O–Br 3.35 | 2.84 | 0.00 | yes |
| whole | whole | −713.4785 | −698.0735 | −0.103 | O–H 0.96, O–H 0.96 | H–Br 2.76, O–Br 3.46 | 2.79 | 0.00 | yes |
| split | split | −709.6410 | −698.0735 | 3.734 | O–H 0.97 | H–Co 1.44, O–Br 2.35 | 1.43 | 0.00 | yes, though still falling |
| split | split | −709.3196 | −698.0735 | 4.056 | O–H 0.97 | H–Br 1.45, O–Br 2.63 | 1.88 | 0.00 | yes, though still falling |

### CO₂

| Started | Ended | Energy (eV) | E_slab (eV) | Adsorption energy (eV) | Its bonds (Å) | Closest contacts (Å) | Height (Å) | Face's largest move (Å) | Counts |
| --- | --- | --- | --- | --- | --- | --- | --- | --- | --- |
| whole | whole | −723.1758 | −698.0735 | −0.345 | C–O 1.16, C–O 1.16 | C–Br 3.50, O–Br 3.52 | 3.08 | 0.00 | yes |
| whole | whole | −723.1730 | −698.0735 | −0.342 | C–O 1.16, C–O 1.16 | C–Br 3.56, O–Br 3.61 | 3.04 | 0.00 | yes |
| whole | whole | −723.1723 | −698.0735 | −0.342 | C–O 1.16, C–O 1.16 | C–Br 3.45, O–Br 3.55 | 3.06 | 0.00 | yes |
| whole | whole | −723.1717 | −698.0735 | −0.341 | C–O 1.16, C–O 1.16 | C–Br 3.42, O–Br 3.52 | 3.09 | 0.00 | yes |
| whole | whole | −723.1490 | −698.0735 | −0.318 | C–O 1.16, C–O 1.16 | C–Br 3.29, O–Br 3.49 | 3.13 | 0.00 | yes |
| whole | whole | −723.1483 | −698.0735 | −0.318 | C–O 1.16, C–O 1.16 | O–Br 3.47, C–Br 3.63 | 3.20 | 0.00 | yes |
| whole | whole | −723.1381 | −698.0735 | −0.308 | C–O 1.16, C–O 1.16 | C–Br 3.32, O–Br 3.48 | 3.25 | 0.00 | yes |

### CO

| Started | Ended | Energy (eV) | E_slab (eV) | Adsorption energy (eV) | Its bonds (Å) | Closest contacts (Å) | Height (Å) | Face's largest move (Å) | Counts |
| --- | --- | --- | --- | --- | --- | --- | --- | --- | --- |
| whole | whole | −714.2505 | −698.0735 | −0.137 | O–C 1.13 | O–Br 3.55, C–Br 3.70 | 3.12 | 0.00 | yes |
| whole | whole | −714.2464 | −698.0735 | −0.133 | O–C 1.13 | C–Br 3.61, O–Br 3.68 | 3.09 | 0.00 | yes |
| whole | whole | −714.2359 | −698.0735 | −0.123 | O–C 1.13 | C–Br 3.52, O–Br 3.65 | 3.09 | 0.00 | yes |
| whole | whole | −714.2299 | −698.0735 | −0.117 | O–C 1.13 | C–Br 3.53, O–Br 3.58 | 3.08 | 0.00 | yes |
| whole | whole | −714.2279 | −698.0735 | −0.115 | O–C 1.13 | C–Br 3.50, O–Br 3.60 | 3.12 | 0.00 | yes |
| whole | whole | −714.2271 | −698.0735 | −0.114 | O–C 1.13 | O–Br 3.58, C–Br 3.70 | 3.17 | 0.00 | yes |
| whole | whole | −714.2029 | −698.0735 | −0.090 | O–C 1.13 | C–Br 3.46, O–Br 3.56 | 3.40 | 0.00 | yes |

### NH₃

| Started | Ended | Energy (eV) | E_slab (eV) | Adsorption energy (eV) | Its bonds (Å) | Closest contacts (Å) | Height (Å) | Face's largest move (Å) | Counts |
| --- | --- | --- | --- | --- | --- | --- | --- | --- | --- |
| whole | whole | −719.0056 | −698.0735 | −0.155 | N–H 1.01, N–H 1.01, N–H 1.01 | H–Br 2.96, N–Br 3.35 | 2.98 | 0.00 | yes |
| whole | whole | −718.9897 | −698.0735 | −0.139 | N–H 1.01, N–H 1.01, N–H 1.01 | H–Br 2.73, N–Br 3.71 | 3.05 | 0.00 | yes |
| whole | whole | −718.9848 | −698.0735 | −0.134 | N–H 1.01, N–H 1.01, N–H 1.01 | H–Br 3.05, N–Br 3.27 | 2.95 | 0.00 | yes |
| whole | whole | −718.9748 | −698.0735 | −0.124 | N–H 1.01, N–H 1.01, N–H 1.01 | H–Br 2.69, N–Br 3.55 | 2.92 | 0.00 | yes |
| whole | whole | −718.9661 | −698.0735 | −0.116 | N–H 1.01, N–H 1.01, N–H 1.01 | H–Br 3.01, N–Br 3.33 | 3.30 | 0.00 | yes |
| whole | whole | −718.9608 | −698.0735 | −0.110 | N–H 1.01, N–H 1.01, N–H 1.01 | H–Br 2.86, N–Br 3.65 | 3.07 | 0.00 | yes |
| whole | whole | −718.9573 | −698.0735 | −0.107 | N–H 1.01, N–H 1.01, N–H 1.01 | H–Br 3.03, N–Br 3.50 | 2.96 | 0.00 | yes |

For the most strongly bound try, CO₂, E = −723.1758 − (−698.0735) − (−24.7570) = −0.345 eV. The whole search took 7 minutes on a machine with 60 CPU cores.

## Result

| Molecule | PET-MAD (eV) | Closest contacts (Å) |
| --- | --- | --- |
| CO₂ | −0.35 | C–Br 3.50, O–Br 3.52 |
| NH₃ | −0.16 | H–Br 2.96, N–Br 3.35 |
| H₂O | −0.14 | H–Br 2.68, O–Br 3.47 |
| CO | −0.14 | O–Br 3.55, C–Br 3.70 |
| H₂O, split | 3.73 or lower | H–Co 1.44, O–Br 2.35 |

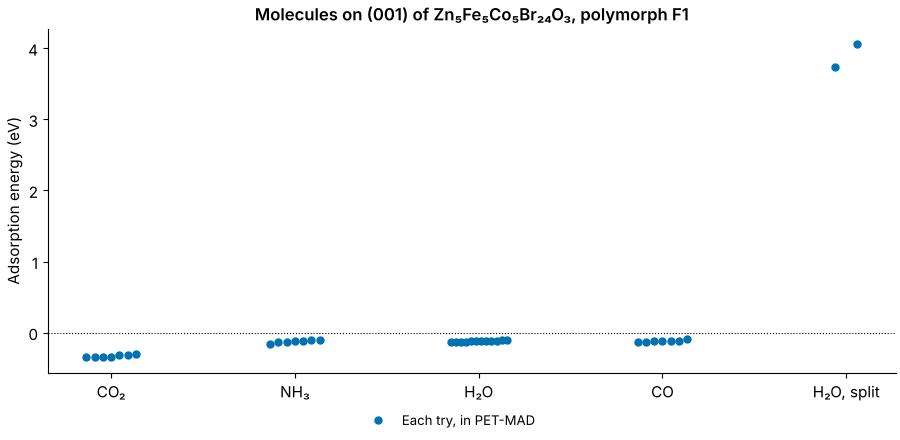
The adsorption energy at the end of each try that counts. Below zero the molecule is bound.

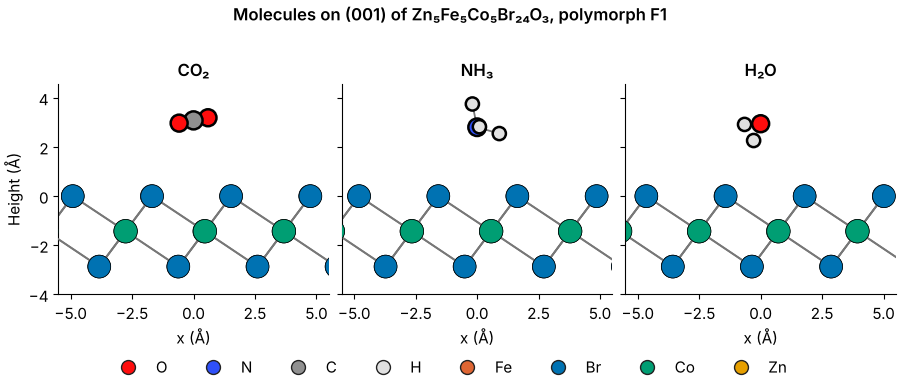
The geometries of the most strongly bound molecules in PET-MAD, seen along y, with a slice of the slab 7.2 Å deep. The molecule's atoms have heavy outlines and are drawn in front, and heights are from the face's outermost atom, which can lie outside the slice.

## Limits

These are static energies at 0 K for one molecule in each cell, with no zero-point energy or entropy. No barrier to splitting was calculated, and a search from random starts can miss the lowest site. Molecules with a spin, such as O₂, were left out, as PET-MAD has none. CO₂ was only started straight, and its lowest try stayed nearly so. Bent and bonded to the face, it might bind far more strongly. The lowest try of H₂O, split hadn't finished relaxing, so its energy is an upper bound in PET-MAD. No try has a value in DFT, so these have no error bar.

## Warnings and later runs

These are from the report's output for this calculation, and apply here too.

PET-MAD usually overbinds CO₂. On other faces, DFT bound it more weakly in 95% of 257 checks, by a median of 0.15 eV, or 28%.
